# Powder patterns and thermal motion: K3CrB2O6, polymorph S2

DFT here is VASP in r²SCAN+rVV10.

The nominal charges in K3CrB2O6 are K +1, Cr +3, B +3 and O -2.

The phonons here are calculated in the learned interatomic potential that was used for the structure search.

A powder pattern is how a laboratory would recognise the phase. The lines' places follow from the cell by Bragg's law, λ = 2d sin θ, and their strengths from the structure factor F = Σ f·exp(−2π² g·U·g)·exp(2πi g·r), summed over the atoms. Here g is the reciprocal vector of length 1/d, r an atom's place, U its tensor of mean square displacements, and f its scattering strength. For X-rays f starts at the atomic number and falls with sin θ/λ, and for neutrons it's a fixed length, which doesn't grow with the atomic number. Both come from standard tables for neutral, natural atoms. The wavelength is set to λ = 1.5406 Å (copper Kα₁) throughout.

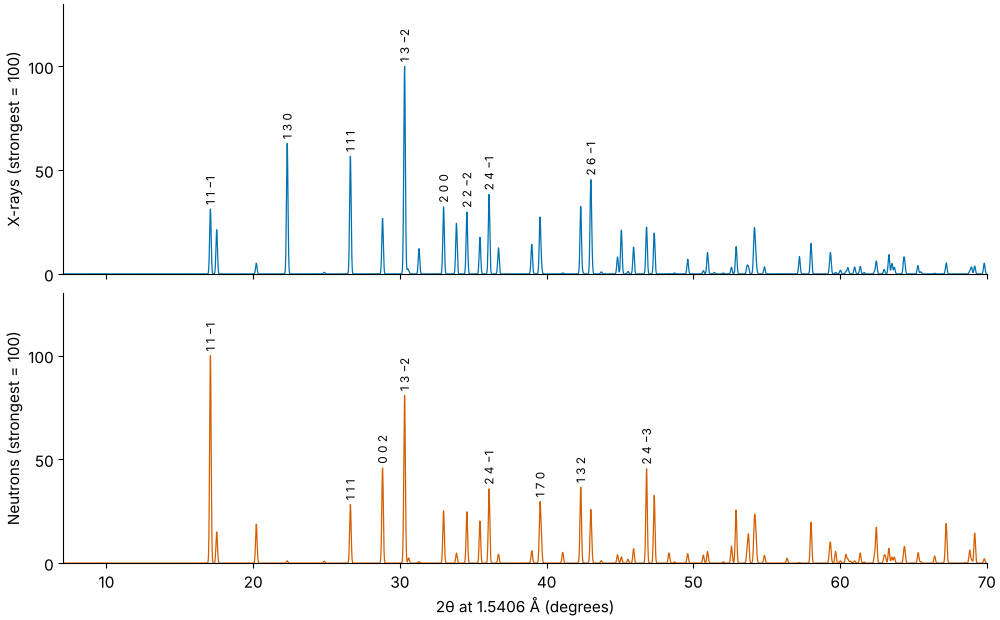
The calculated powder pattern of S2, for X-rays (top) and neutrons (bottom). Lines are given a full width of 0.12°, and some strong peaks are labelled, in the conventional cell of S2, by the reflection that adds the most at their top.

## Polymorph S2

DFT's static cell, in Cc, has a = 6.007, b = 17.409 and c = 6.807 Å, with α = 90.0°, β = 115.5° and γ = 90.0°. The thermal strain comes from the learned potential's phonons in twelve strained cells. To first order it is the elastic compliance times Σ E·γ/V, where E is a mode's energy with its zero-point part, γ its Grüneisen tensor and V the volume. At 300 K that gives 0.53%, 0.86% and 1.18% along a, b and c. The cell then has a = 6.039, b = 17.559 and c = 6.888 Å, with α = 90.0°, β = 116.0° and γ = 90.0°, which is 2.2% larger in volume. The fractional coordinates are left as DFT's.

### Thermal motion

An atom of mass m has U = Σ E·e·e*/(m·ω²), averaged over the mesh's wave vectors and summed over the branches, where E is a mode's energy with its zero-point part and e the atom's part of its eigenvector. These come from the learned potential's harmonic phonons, on a mesh of 10×10×6. A finite mesh misses a little of the longest waves' motion. At 300 K the distinct sites have the following, in Å², with B = 8π²U for the mean.

| Element and Wyckoff letter | x | y | z | Least U | Middle | Greatest | Mean U | B |
| --- | --- | --- | --- | --- | --- | --- | --- | --- |
| B a | 0.9168 | 0.9893 | 0.9658 | 0.0058 | 0.0093 | 0.0096 | 0.0082 | 0.65 |
| B a | 0.5378 | 0.7490 | 0.4339 | 0.0060 | 0.0087 | 0.0104 | 0.0083 | 0.66 |
| O a | 0.6099 | 0.5618 | 0.5041 | 0.0074 | 0.0075 | 0.0176 | 0.0108 | 0.86 |
| O a | 0.0970 | 0.6778 | 0.0084 | 0.0057 | 0.0121 | 0.0240 | 0.0139 | 1.10 |
| O a | 0.3702 | 0.7033 | 0.4708 | 0.0068 | 0.0098 | 0.0153 | 0.0106 | 0.84 |
| O a | 0.1907 | 0.5414 | 0.3235 | 0.0072 | 0.0089 | 0.0162 | 0.0108 | 0.85 |
| O a | 0.6238 | 0.7134 | 0.2969 | 0.0073 | 0.0080 | 0.0163 | 0.0105 | 0.83 |
| O a | 0.4536 | 0.5618 | 0.0472 | 0.0057 | 0.0133 | 0.0217 | 0.0135 | 1.07 |
| K a | 0.3742 | 0.9575 | 0.4200 | 0.0107 | 0.0122 | 0.0155 | 0.0128 | 1.01 |
| K a | 0.5426 | 0.6923 | 0.8954 | 0.0108 | 0.0139 | 0.0247 | 0.0165 | 1.30 |
| K a | 0.0258 | 0.6329 | 0.5645 | 0.0108 | 0.0132 | 0.0288 | 0.0176 | 1.39 |
| Cr a | 0.8817 | 0.8734 | 0.7603 | 0.0047 | 0.0066 | 0.0075 | 0.0063 | 0.49 |

| T (K) | Mean U of B | Mean U of O | Mean U of K | Mean U of Cr |
| --- | --- | --- | --- | --- |
| 0 | 0.0030 | 0.0037 | 0.0035 | 0.0015 |
| 100 | 0.0041 | 0.0053 | 0.0061 | 0.0026 |
| 200 | 0.0061 | 0.0084 | 0.0107 | 0.0044 |
| 300 | 0.0083 | 0.0117 | 0.0156 | 0.0063 |
| 400 | 0.0105 | 0.0152 | 0.0207 | 0.0082 |
| 600 | 0.0152 | 0.0223 | 0.0308 | 0.0121 |
| 900 | 0.0223 | 0.0331 | 0.0460 | 0.0181 |

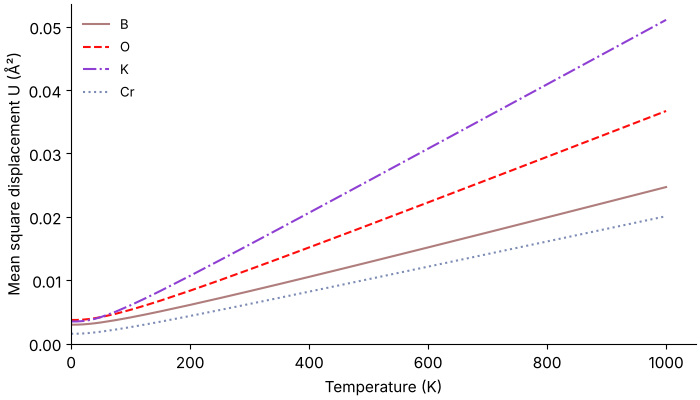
The harmonic mean square displacement along one direction in S2, averaged over directions and over each element's atoms. What remains at 0 K is zero-point motion.

### The strongest X-ray line, worked through

For 1 3 −2, d = 2.9447 Å, so 2θ = 30.33° and sin θ/λ = 0.1698 per Å. Each element's sum is over its atoms in the calculated cell of 24, and holds their phases and thermal factors.

| Element | f (electrons) | Sum, real part | Imaginary part |
| --- | --- | --- | --- |
| B | 3.05 | 1.895 | −0.207 |
| O | 6.14 | 3.921 | 2.050 |
| K | 14.64 | −0.064 | −2.931 |
| Cr | 19.32 | 0.921 | −1.101 |

Adding f times each sum gives |F| = 70.1 electrons. The line's strength is |F|² times the number of equivalent reflections, 4, times the Lorentz and polarisation factor (1 + cos²2θ)/(sin²θ·cos θ) = 26.4. Neutrons have the same form without the factor 1 + cos²2θ.

### Lines

From 2θ = 3.1° to 70°, 135 distinct reflections reach 1% of the strongest for X-rays or for neutrons. Reflections that overlap are listed apart.

| h k l | d (Å) | 2θ (°) | Equivalents | X-ray F (electrons) | X-ray strength (strongest = 100) | Neutron F (fm) | Neutron strength (strongest = 100) |
| --- | --- | --- | --- | --- | --- | --- | --- |
| 1 1 0 | 5.1865 | 17.08 | 4 | 20.7 | 28.9 | 24.3 | 89.2 |
| 1 1 −1 | 5.1856 | 17.09 | 4 | 23.6 | 37.6 | 25.7 | 100.0 |
| 0 2 1 | 5.0598 | 17.51 | 4 | 26.5 | 45.3 | 14.1 | 28.4 |
| 0 4 0 | 4.3896 | 20.21 | 2 | 21.4 | 11.0 | 25.6 | 35.5 |
| 1 3 0 | 3.9802 | 22.32 | 4 | 43.1 | 72.5 | 4.7 | 2.0 |
| 1 3 −1 | 3.9798 | 22.32 | 4 | 39.7 | 61.3 | 1.2 | 0.1 |
| 0 4 1 | 3.5810 | 24.84 | 4 | 7.2 | 1.6 | 5.0 | 1.8 |
| 1 1 1 | 3.3457 | 26.62 | 4 | 49.1 | 64.9 | 22.1 | 31.3 |
| 1 1 −2 | 3.3450 | 26.63 | 4 | 45.6 | 56.0 | 18.7 | 22.3 |
| 0 0 2 | 3.0957 | 28.82 | 2 | 70.7 | 56.7 | 56.2 | 86.8 |
| 1 5 0 | 2.9486 | 30.29 | 4 | 28.5 | 16.5 | 16.2 | 13.2 |
| 1 5 −1 | 2.9484 | 30.29 | 4 | 44.6 | 40.5 | 21.0 | 22.0 |
| 1 3 1 | 2.9452 | 30.32 | 4 | 57.2 | 66.7 | 34.6 | 59.6 |
| 1 3 −2 | 2.9447 | 30.33 | 4 | 70.1 | 100.0 | 36.1 | 65.1 |
| 0 6 0 | 2.9264 | 30.52 | 2 | 19.9 | 4.0 | 0.3 | 0.0 |
| 0 2 2 | 2.9195 | 30.60 | 4 | 10.9 | 2.4 | 9.8 | 4.7 |
| 2 2 −1 | 2.8555 | 31.30 | 4 | 36.9 | 25.9 | 5.4 | 1.4 |
| 2 0 0 | 2.7143 | 32.97 | 2 | 69.2 | 40.7 | 35.5 | 26.9 |
| 2 0 −2 | 2.7139 | 32.98 | 2 | 57.5 | 28.1 | 31.2 | 20.8 |
| 0 6 1 | 2.6458 | 33.85 | 4 | 56.8 | 51.9 | 15.0 | 9.1 |
| 2 2 0 | 2.5932 | 34.56 | 4 | 43.6 | 29.2 | 21.8 | 18.6 |
| 2 2 −2 | 2.5928 | 34.57 | 4 | 47.4 | 34.5 | 26.9 | 28.3 |
| 0 4 2 | 2.5299 | 35.45 | 4 | 50.9 | 37.6 | 32.0 | 38.3 |
| 2 4 −1 | 2.4879 | 36.07 | 4 | 76.4 | 81.5 | 43.3 | 67.7 |
| 1 5 1 | 2.4457 | 36.72 | 4 | 40.6 | 22.2 | 11.7 | 4.8 |
| 1 5 −2 | 2.4454 | 36.72 | 4 | 18.4 | 4.5 | 9.8 | 3.4 |
| 2 4 0 | 2.3086 | 38.98 | 4 | 27.5 | 8.9 | 3.3 | 0.3 |
| 2 4 −2 | 2.3083 | 38.99 | 4 | 42.7 | 21.4 | 18.7 | 10.9 |
| 1 7 0 | 2.2770 | 39.55 | 4 | 49.9 | 28.5 | 31.8 | 30.9 |
| 1 7 −1 | 2.2770 | 39.55 | 4 | 49.3 | 27.8 | 25.9 | 20.5 |
| 1 1 2 | 2.2723 | 39.63 | 4 | 23.7 | 6.4 | 12.3 | 4.6 |
| 1 1 −3 | 2.2720 | 39.64 | 4 | 13.4 | 2.0 | 22.1 | 14.8 |
| 0 8 0 | 2.1948 | 41.09 | 2 | 14.6 | 1.1 | 26.3 | 9.9 |
| 1 3 2 | 2.1339 | 42.32 | 4 | 69.8 | 47.8 | 41.5 | 46.7 |
| 1 3 −3 | 2.1336 | 42.33 | 4 | 46.6 | 21.3 | 28.9 | 22.7 |
| 0 6 2 | 2.1266 | 42.47 | 4 | 11.4 | 1.3 | 3.8 | 0.4 |
| 2 6 −1 | 2.1015 | 43.01 | 4 | 94.2 | 84.0 | 40.9 | 44.1 |
| 2 2 1 | 2.0992 | 43.06 | 4 | 36.8 | 12.8 | 11.3 | 3.4 |
| 2 2 −3 | 2.0987 | 43.07 | 4 | 28.7 | 7.7 | 13.6 | 4.8 |
| 0 8 1 | 2.0687 | 43.72 | 4 | 15.3 | 2.1 | 9.3 | 2.2 |
| 1 7 1 | 2.0202 | 44.83 | 4 | 13.0 | 1.4 | 5.9 | 0.9 |
| 1 7 −2 | 2.0200 | 44.83 | 4 | 42.8 | 15.8 | 16.6 | 6.8 |
| 0 2 3 | 2.0090 | 45.09 | 4 | 72.6 | 44.8 | 15.4 | 5.7 |
| 2 6 0 | 1.9901 | 45.54 | 4 | 12.2 | 1.2 | 9.2 | 2.0 |
| 2 6 −2 | 1.9899 | 45.55 | 4 | 12.8 | 1.4 | 7.9 | 1.5 |
| 3 1 −1 | 1.9745 | 45.92 | 4 | 38.9 | 12.3 | 20.0 | 9.4 |
| 3 1 −2 | 1.9744 | 45.93 | 4 | 43.2 | 15.2 | 12.7 | 3.8 |
| 2 4 1 | 1.9394 | 46.80 | 4 | 49.3 | 19.0 | 41.6 | 39.5 |
| 2 4 −3 | 1.9391 | 46.81 | 4 | 61.0 | 29.1 | 45.4 | 46.9 |
| 1 5 2 | 1.9191 | 47.33 | 4 | 49.1 | 18.4 | 38.4 | 33.0 |
| 1 5 −3 | 1.9189 | 47.33 | 4 | 55.7 | 23.6 | 35.9 | 28.8 |
| 3 3 −1 | 1.8816 | 48.33 | 4 | 1.5 | 0.0 | 16.5 | 5.9 |
| 3 3 −2 | 1.8815 | 48.33 | 4 | 6.1 | 0.3 | 12.5 | 3.4 |
| 0 4 3 | 1.8677 | 48.72 | 4 | 12.2 | 1.1 | 7.5 | 1.2 |
| 1 9 0 | 1.8360 | 49.61 | 4 | 29.5 | 5.9 | 14.5 | 4.3 |
| 1 9 −1 | 1.8360 | 49.61 | 4 | 36.5 | 9.1 | 14.4 | 4.3 |
| 3 1 0 | 1.8000 | 50.67 | 4 | 6.4 | 0.3 | 10.9 | 2.4 |
| 3 1 −3 | 1.7997 | 50.68 | 4 | 21.8 | 3.1 | 15.9 | 5.0 |
| 0 8 2 | 1.7905 | 50.96 | 4 | 58.2 | 21.8 | 23.2 | 10.6 |
| 2 8 −1 | 1.7754 | 51.43 | 4 | 15.8 | 1.6 | 2.5 | 0.1 |
| 0 10 0 | 1.7559 | 52.04 | 2 | 18.4 | 1.0 | 11.9 | 1.3 |
| 2 6 1 | 1.7389 | 52.59 | 4 | 20.7 | 2.6 | 10.1 | 1.9 |
| 2 6 −3 | 1.7386 | 52.60 | 4 | 26.8 | 4.3 | 27.0 | 13.7 |
| 3 5 −1 | 1.7294 | 52.90 | 4 | 20.9 | 2.6 | 25.2 | 11.8 |
| 3 5 −2 | 1.7293 | 52.90 | 4 | 24.2 | 3.5 | 31.6 | 18.6 |
| 3 3 0 | 1.7288 | 52.92 | 4 | 47.2 | 13.2 | 25.3 | 11.9 |
| 3 3 −3 | 1.7285 | 52.93 | 4 | 39.7 | 9.3 | 19.8 | 7.3 |
| 2 8 0 | 1.7067 | 53.66 | 4 | 32.2 | 5.9 | 20.7 | 7.8 |
| 2 8 −2 | 1.7066 | 53.66 | 4 | 17.3 | 1.7 | 11.4 | 2.4 |
| 2 0 2 | 1.7041 | 53.75 | 2 | 28.8 | 2.4 | 36.9 | 12.3 |
| 2 0 −4 | 1.7037 | 53.76 | 2 | 37.9 | 4.1 | 37.2 | 12.5 |
| 1 9 1 | 1.6932 | 54.12 | 4 | 51.4 | 14.8 | 19.3 | 6.6 |
| 1 9 −2 | 1.6931 | 54.13 | 4 | 22.8 | 2.9 | 11.1 | 2.2 |
| 1 7 2 | 1.6919 | 54.17 | 4 | 45.1 | 11.4 | 21.9 | 8.6 |
| 1 7 −3 | 1.6917 | 54.17 | 4 | 60.1 | 20.2 | 36.6 | 23.9 |
| 1 1 3 | 1.6899 | 54.24 | 4 | 17.1 | 1.6 | 8.8 | 1.4 |
| 1 1 −4 | 1.6897 | 54.24 | 4 | 20.8 | 2.4 | 9.6 | 1.6 |
| 0 10 1 | 1.6892 | 54.26 | 4 | 44.9 | 11.3 | 34.5 | 21.1 |
| 0 6 3 | 1.6866 | 54.35 | 4 | 13.3 | 1.0 | 9.3 | 1.5 |
| 2 2 2 | 1.6728 | 54.84 | 4 | 21.3 | 2.5 | 12.5 | 2.8 |
| 2 2 −4 | 1.6725 | 54.85 | 4 | 29.9 | 4.9 | 15.8 | 4.4 |
| 1 3 3 | 1.6305 | 56.38 | 4 | 2.5 | 0.0 | 14.4 | 3.5 |
| 3 5 0 | 1.6086 | 57.22 | 4 | 39.8 | 7.8 | 5.1 | 0.4 |
| 3 5 −3 | 1.6083 | 57.23 | 4 | 45.0 | 10.0 | 3.1 | 0.2 |
| 2 4 2 | 1.5886 | 58.01 | 4 | 61.1 | 17.9 | 39.9 | 25.5 |
| 2 4 −4 | 1.5883 | 58.02 | 4 | 53.3 | 13.6 | 27.2 | 11.9 |
| 3 7 −1 | 1.5576 | 59.28 | 4 | 21.0 | 2.0 | 15.8 | 3.9 |
| 3 7 −2 | 1.5575 | 59.28 | 4 | 17.9 | 1.5 | 15.6 | 3.8 |
| 3 1 1 | 1.5562 | 59.34 | 4 | 49.5 | 11.2 | 22.3 | 7.7 |
| 3 1 −4 | 1.5558 | 59.35 | 4 | 45.2 | 9.3 | 22.3 | 7.7 |
| 0 0 4 | 1.5479 | 59.69 | 2 | 25.7 | 1.5 | 37.3 | 10.7 |
| 2 8 1 | 1.5402 | 60.02 | 4 | 23.7 | 2.5 | 10.0 | 1.5 |
| 2 8 −3 | 1.5400 | 60.03 | 4 | 17.8 | 1.4 | 6.6 | 0.7 |
| 1 11 0 | 1.5314 | 60.40 | 4 | 19.7 | 1.7 | 5.6 | 0.5 |
| 1 11 −1 | 1.5314 | 60.40 | 4 | 11.3 | 0.6 | 22.1 | 7.4 |
| 1 5 3 | 1.5285 | 60.52 | 4 | 29.9 | 3.9 | 13.3 | 2.6 |
| 1 5 −4 | 1.5284 | 60.53 | 4 | 21.8 | 2.1 | 5.7 | 0.5 |
| 0 2 4 | 1.5243 | 60.71 | 4 | 1.8 | 0.0 | 11.1 | 1.8 |
| 2 10 −1 | 1.5179 | 60.99 | 4 | 40.6 | 7.1 | 11.8 | 2.1 |
| 3 3 1 | 1.5095 | 61.37 | 4 | 32.2 | 4.4 | 21.8 | 7.0 |
| 3 3 −4 | 1.5092 | 61.38 | 4 | 26.1 | 2.9 | 10.5 | 1.6 |
| 0 8 3 | 1.5035 | 61.64 | 4 | 18.6 | 1.5 | 8.4 | 1.0 |
| 4 2 −2 | 1.4880 | 62.35 | 4 | 24.5 | 2.5 | 21.6 | 6.7 |
| 1 9 2 | 1.4855 | 62.47 | 4 | 33.4 | 4.5 | 35.1 | 17.7 |
| 1 9 −3 | 1.4854 | 62.47 | 4 | 46.4 | 8.7 | 31.9 | 14.6 |
| 2 10 0 | 1.4743 | 63.00 | 4 | 13.2 | 0.7 | 14.7 | 3.1 |
| 2 10 −2 | 1.4742 | 63.00 | 4 | 30.8 | 3.8 | 13.5 | 2.6 |
| 2 6 2 | 1.4726 | 63.08 | 4 | 3.1 | 0.0 | 12.1 | 2.1 |
| 2 6 −4 | 1.4724 | 63.09 | 4 | 7.0 | 0.2 | 15.1 | 3.2 |
| 3 7 0 | 1.4675 | 63.32 | 4 | 49.5 | 9.7 | 24.1 | 8.2 |
| 3 7 −3 | 1.4674 | 63.33 | 4 | 51.0 | 10.3 | 19.6 | 5.4 |
| 0 12 0 | 1.4632 | 63.53 | 2 | 73.7 | 10.6 | 28.2 | 5.6 |
| 0 4 4 | 1.4598 | 63.70 | 4 | 41.8 | 6.8 | 19.8 | 5.5 |
| 4 2 −1 | 1.4469 | 64.33 | 4 | 39.9 | 6.1 | 12.5 | 2.1 |
| 4 2 −3 | 1.4467 | 64.34 | 4 | 39.7 | 6.0 | 17.0 | 4.0 |
| 1 11 1 | 1.4455 | 64.40 | 4 | 33.3 | 4.2 | 27.8 | 10.6 |
| 1 11 −2 | 1.4455 | 64.40 | 4 | 36.7 | 5.1 | 9.6 | 1.3 |
| 4 4 −2 | 1.4278 | 65.30 | 4 | 45.4 | 7.6 | 12.3 | 2.0 |
| 3 5 1 | 1.4274 | 65.32 | 4 | 14.1 | 0.7 | 10.8 | 1.6 |
| 3 5 −4 | 1.4272 | 65.33 | 4 | 10.3 | 0.4 | 21.6 | 6.2 |
| 0 12 1 | 1.4240 | 65.50 | 4 | 24.8 | 2.2 | 9.8 | 1.3 |
| 1 7 3 | 1.4060 | 66.44 | 4 | 10.5 | 0.4 | 15.4 | 3.1 |
| 1 7 −4 | 1.4059 | 66.45 | 4 | 8.5 | 0.3 | 16.1 | 3.4 |
| 3 9 −1 | 1.3921 | 67.19 | 4 | 8.7 | 0.3 | 17.7 | 4.0 |
| 3 9 −2 | 1.3921 | 67.19 | 4 | 17.4 | 1.0 | 21.2 | 5.8 |
| 4 4 −1 | 1.3913 | 67.24 | 4 | 37.6 | 4.9 | 31.5 | 12.8 |
| 4 4 −3 | 1.3912 | 67.24 | 4 | 40.0 | 5.6 | 35.8 | 16.5 |
| 2 10 1 | 1.3630 | 68.83 | 4 | 15.9 | 0.8 | 21.3 | 5.7 |
| 2 10 −3 | 1.3628 | 68.84 | 4 | 23.9 | 1.9 | 22.2 | 6.2 |
| 2 2 3 | 1.3609 | 68.95 | 4 | 34.6 | 3.9 | 4.2 | 0.2 |
| 2 2 −5 | 1.3607 | 68.96 | 4 | 31.3 | 3.2 | 14.4 | 2.6 |
| 4 0 0 | 1.3572 | 69.16 | 2 | 41.2 | 2.8 | 37.2 | 8.6 |
| 4 0 −4 | 1.3569 | 69.18 | 2 | 57.1 | 5.3 | 55.4 | 19.0 |
| 2 8 2 | 1.3460 | 69.82 | 4 | 42.4 | 5.8 | 10.0 | 1.2 |
| 2 8 −4 | 1.3458 | 69.83 | 4 | 40.8 | 5.3 | 15.3 | 2.9 |

## Limits

As a test, six supercells were drawn from the harmonic phonons' own distribution of displacements, with zero-point motion. This is the rms force that the harmonic constants miss in them, as a share of the whole, at the first of 100, 300 and 600 K where it passes 40%. The test's supercell is smaller than the phonons', and has harmonic constants of its own. A large share need not shift an element's mean frequency much.

| T (K) | All atoms of S2 | B | O | K | Cr |
| --- | --- | --- | --- | --- | --- |
| 600 | 30% | 25% | 32% | 44% | 29% |

Texture, absorption, anomalous scattering and diffuse scattering are left out. The neutron pattern is the nuclei's alone, with no magnetic lines. Neutrons are strongly absorbed by natural B, and that absorption is left out. For K in S2 44% of the rms force isn't harmonic at 600 K, so that element's motion is rough from there. No separate long-range electric term is added to the phonons, so the splitting of longitudinal from transverse optical modes is missing at Γ and rough near it.
